# Inelastic neutron scattering: Lu6GeAu, polymorph F3

Lu6GeAu is treated as an alloy, with no charges.

The phonons here are calculated in the learned interatomic potential that was used for the structure search.

A neutron that creates a phonon loses that phonon's energy, so the scattering at each momentum transfer Q maps the spectrum. For one mode of angular frequency ω and eigenvector e, the strength is |Σ b·exp(−Q·U·Q/2)·(Q·e)/√m|²·(n + 1)·ħ/(2ω). Σ runs over the primitive cell's N atoms, b is the natural element's coherent scattering length in pymatgen's table, U the atom's mean square displacement, m its mass and n the mode's occupation. The dynamical matrix is taken at Q with the atoms' positions in its phases, so e already holds the phase factor through which the atoms interfere. S(Q, E) is the sum of the strengths in an energy bin, averaged over the directions of Q, and divided by N and by the bin's width. Modes under 0.1 THz are left out.

Polymorph F3's values are those of ordering F3-1 (C2, 16 atoms) alone. It stands for 100% of the weight at 300 K, which is its own and that of any other orderings that weren't calculated and are assigned to it. It is periodic, so disorder among the sites isn't included.

## Polymorph F3

The phonons are the learned potential's, from a supercell of 1616 atoms. In each of 40 shells of Q, 0.25 1/Å thick, 100 vectors were drawn at random. The table gives S(Q, E) in thousandths of fm² per meV and atom, averaged over ranges of Q in 1/Å. Empty rows are skipped. Below the optical modes the scattering comes from few of the vectors, and is the least sure. Warming fills the low modes, but its thermal factor also weakens every one-phonon line, so the warm spectrum can lie under the cold one at high energies.

| Energy (meV) | 20 K, Q 0 to 2 | 20 K, Q 2 to 4 | 20 K, Q 4 to 6 | 20 K, Q 6 to 8 | 20 K, Q 8 to 10 | 300 K, Q 2 to 10 |
| --- | --- | --- | --- | --- | --- | --- |
| 0.0 to 0.6 | 0.0 | 2.6 | 9.2 | 0.1 | 1.8 | 36.7 |
| 0.6 to 1.2 | 0.2 | 9.8 | 8.9 | 13.3 | 91.9 | 209.5 |
| 1.2 to 1.7 | 0.2 | 11.2 | 28.7 | 83.1 | 74.1 | 328.9 |
| 1.7 to 2.3 | 0.3 | 23.1 | 84.3 | 105.4 | 84.1 | 460.2 |
| 2.3 to 2.9 | 0.4 | 24.4 | 64.3 | 113.8 | 172.3 | 469.2 |
| 2.9 to 3.5 | 0.7 | 27.2 | 74.3 | 146.3 | 213.9 | 516.2 |
| 3.5 to 4.1 | 1.1 | 41.5 | 111.8 | 181.7 | 308.1 | 643.4 |
| 4.1 to 4.7 | 2.7 | 60.6 | 169.8 | 283.5 | 474.1 | 889.8 |
| 4.7 to 5.2 | 2.3 | 49.9 | 139.8 | 242.9 | 396.6 | 685.5 |
| 5.2 to 5.8 | 4.0 | 58.8 | 170.8 | 293.8 | 502.4 | 765.0 |
| 5.8 to 6.4 | 4.3 | 62.0 | 157.8 | 298.9 | 447.2 | 678.4 |
| 6.4 to 7.0 | 4.2 | 54.7 | 157.2 | 305.3 | 461.2 | 633.6 |
| 7.0 to 7.6 | 4.5 | 59.2 | 164.1 | 300.6 | 468.3 | 608.0 |
| 7.6 to 8.1 | 5.2 | 64.1 | 166.6 | 315.1 | 527.6 | 616.2 |
| 8.1 to 8.7 | 5.4 | 59.6 | 165.7 | 298.4 | 466.0 | 542.0 |
| 8.7 to 9.3 | 6.4 | 64.4 | 165.1 | 341.8 | 494.6 | 557.9 |
| 9.3 to 9.9 | 7.7 | 60.5 | 173.5 | 326.4 | 510.8 | 534.3 |
| 9.9 to 10.5 | 6.3 | 46.0 | 119.1 | 243.1 | 368.1 | 368.0 |
| 10.5 to 11.1 | 6.8 | 47.8 | 131.5 | 241.8 | 399.6 | 370.5 |
| 11.1 to 11.6 | 6.4 | 42.7 | 116.6 | 212.7 | 350.6 | 313.8 |
| 11.6 to 12.2 | 7.8 | 44.6 | 118.0 | 230.1 | 340.4 | 309.1 |
| 12.2 to 12.8 | 5.7 | 33.9 | 84.3 | 153.4 | 267.0 | 216.0 |
| 12.8 to 13.4 | 5.7 | 28.4 | 78.2 | 133.2 | 223.6 | 181.5 |
| 13.4 to 14.0 | 6.9 | 36.5 | 98.1 | 190.9 | 286.9 | 233.1 |
| 14.0 to 14.5 | 7.2 | 35.4 | 90.6 | 174.8 | 271.0 | 211.2 |
| 14.5 to 15.1 | 5.1 | 23.3 | 59.9 | 116.2 | 182.8 | 137.6 |
| 15.1 to 15.7 | 5.9 | 26.7 | 70.2 | 134.6 | 209.7 | 157.0 |
| 17.5 to 18.0 | 5.2 | 32.5 | 84.1 | 155.7 | 234.2 | 156.4 |
| 18.0 to 18.6 | 5.7 | 30.3 | 73.0 | 136.5 | 223.7 | 141.3 |
| 19.2 to 19.8 | 6.5 | 33.5 | 82.4 | 154.3 | 245.5 | 158.6 |
| 19.8 to 20.4 | 4.6 | 24.5 | 63.7 | 119.7 | 191.5 | 121.8 |
| 21.5 to 22.1 | 4.7 | 28.5 | 67.6 | 133.5 | 189.0 | 121.8 |
| 22.1 to 22.7 | 5.0 | 23.8 | 66.6 | 117.6 | 177.5 | 110.4 |

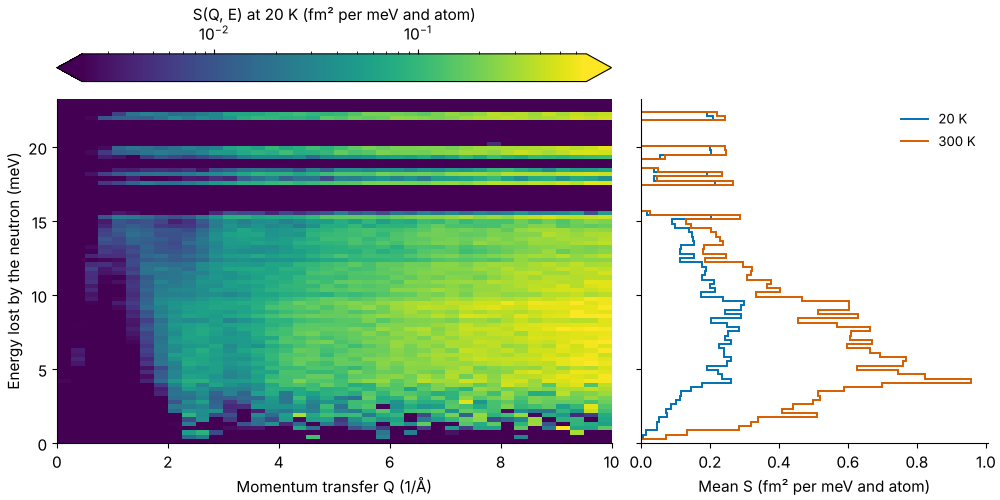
The coherent one-phonon scattering by a powder of F3 at 20 K (left, on a logarithmic scale), and its mean over Q from 2 to 10 1/Å at two temperatures (right). The speckle comes from sampling 100 vectors in each shell of Q.

These are the peaks of the mean spectrum at 20 K. A peak is a bin, 0.29 meV wide, that stands over three combined standard errors above the dip between it and any higher one. The search starts after the first bin that lies wholly above 0.1 THz, and at most the ten highest are listed.

| Energy (meV) | THz | S (fm² per meV and atom) | Standard error of S over ten batches of directions |
| --- | --- | --- | --- |
| 4.2 | 1.02 | 0.2600 | ±0.0101 |
| 5.7 | 1.37 | 0.2622 | ±0.0082 |
| 7.7 | 1.86 | 0.2857 | ±0.0048 |
| 8.6 | 2.07 | 0.2908 | ±0.0081 |
| 9.5 | 2.29 | 0.2980 | ±0.0036 |
| 10.3 | 2.50 | 0.2143 | ±0.0055 |
| 15.3 | 3.69 | 0.2018 | ±0.0022 |
| 17.6 | 4.25 | 0.2159 | ±0.0049 |
| 19.6 | 4.75 | 0.2027 | ±0.0071 |
| 22.0 | 5.31 | 0.2093 | ±0.0059 |

## Limits

The bars cover the sampling alone. Incoherent scattering, absorption, scattering by several phonons and the modes' widths are left out, as is which Q and E an instrument can reach.
